# Raman spectrum: Pd2SCl6, polymorph S2

The nominal charges in Pd2SCl6 are Pd +4, S -2 and Cl -1.

## The Raman tensors

A vibration scatters light if it changes the polarisability. The modes are from r²SCAN+rVV10. Third-order perturbation theory in r²SCAN, in our DFT code, gives how a shift of each atom changes the cell's polarisability. It also gives an estimate of its own error.

It returned these slopes of the polarisability in Å², for a shift of each atom along each axis, and 0.799 Å² as its estimate of any one's error. They were then made to sum to zero over the atoms, and averaged over the symmetry.

| Atom | Shift | xx | yy | zz | yz | xz | xy |
| --- | --- | --- | --- | --- | --- | --- | --- |
| S1 | x | 11.2133 | 4.3059 | -5.8377 | 1.7056 | 5.1705 | -3.5183 |
| S1 | y | 3.6490 | 17.7180 | 7.7726 | 4.1068 | -1.0138 | 2.9018 |
| S1 | z | 7.5810 | 5.5855 | 51.2494 | -11.4782 | -9.1228 | 3.6873 |
| S2 | x | -11.2133 | -4.3059 | 5.8377 | -1.7056 | -5.1705 | 3.5183 |
| S2 | y | -3.6490 | -17.7180 | -7.7726 | -4.1068 | 1.0138 | -2.9018 |
| S2 | z | -7.5810 | -5.5855 | -51.2494 | 11.4782 | 9.1228 | -3.6873 |
| Cl1 | x | 31.5010 | 11.2485 | 6.1109 | 0.2147 | -2.8130 | -3.4516 |
| Cl1 | y | -1.6272 | -8.3378 | -2.0128 | -2.5659 | 0.4680 | 7.4557 |
| Cl1 | z | -4.9168 | -3.3973 | -13.2525 | -0.8584 | 8.1475 | 0.0208 |
| Cl2 | x | 27.2395 | 14.0273 | 10.0097 | 0.4844 | 0.1225 | 2.2424 |
| Cl2 | y | 6.1180 | 2.8378 | -7.2799 | 3.9382 | 2.1456 | 2.9486 |
| Cl2 | z | -1.5044 | -0.2127 | 6.8946 | 3.5787 | 7.9787 | -1.6338 |
| Cl3 | x | 1.3669 | -3.6215 | -9.5829 | 4.3167 | 7.9325 | -5.4844 |
| Cl3 | y | -3.0834 | -10.5727 | -6.8580 | 4.7496 | 1.0065 | -1.1767 |
| Cl3 | z | 14.8355 | 12.5822 | 63.9176 | -22.5697 | -20.2379 | 6.0936 |
| Cl4 | x | -1.3669 | 3.6215 | 9.5829 | -4.3167 | -7.9325 | 5.4844 |
| Cl4 | y | 3.0834 | 10.5727 | 6.8580 | -4.7496 | -1.0065 | 1.1767 |
| Cl4 | z | -14.8355 | -12.5822 | -63.9176 | 22.5697 | 20.2379 | -6.0936 |
| Cl5 | x | -8.8732 | 1.2277 | -2.4376 | 1.7443 | 1.6932 | 8.4422 |
| Cl5 | y | -1.3430 | 11.5707 | 8.4812 | 0.8793 | 0.3620 | 1.0903 |
| Cl5 | z | 0.6286 | -4.7938 | -7.4154 | 0.3500 | -0.6998 | -0.0825 |
| Cl6 | x | 8.8732 | -1.2277 | 2.4376 | -1.7443 | -1.6932 | -8.4422 |
| Cl6 | y | 1.3430 | -11.5707 | -8.4812 | -0.8793 | -0.3620 | -1.0903 |
| Cl6 | z | -0.6286 | 4.7938 | 7.4154 | -0.3500 | 0.6998 | 0.0825 |
| Cl7 | x | -27.2395 | -14.0273 | -10.0097 | -0.4844 | -0.1225 | -2.2424 |
| Cl7 | y | -6.1180 | -2.8378 | 7.2799 | -3.9382 | -2.1456 | -2.9486 |
| Cl7 | z | 1.5044 | 0.2127 | -6.8946 | -3.5787 | -7.9787 | 1.6338 |
| Cl8 | x | -31.5010 | -11.2485 | -6.1109 | -0.2147 | 2.8130 | 3.4516 |
| Cl8 | y | 1.6272 | 8.3378 | 2.0128 | 2.5659 | -0.4680 | -7.4557 |
| Cl8 | z | 4.9168 | 3.3973 | 13.2525 | 0.8584 | -8.1475 | -0.0208 |
| Cl9 | x | -4.1222 | 0.3470 | -1.1460 | -1.0650 | 2.0816 | -1.1004 |
| Cl9 | y | -1.0623 | -17.4449 | -1.5882 | 5.2016 | -3.3180 | -3.4467 |
| Cl9 | z | 15.8844 | 0.8584 | 25.9999 | -0.3871 | -0.1100 | -0.5631 |
| Cl10 | x | 10.3816 | 1.0283 | -3.0823 | -3.0665 | -5.5314 | -9.3297 |
| Cl10 | y | -9.3729 | 0.0579 | -1.4937 | -1.1922 | -0.3317 | -0.7476 |
| Cl10 | z | -11.0022 | -0.1219 | -10.2387 | -1.8608 | 0.9629 | -1.7484 |
| Cl11 | x | 4.1222 | -0.3470 | 1.1460 | 1.0650 | -2.0816 | 1.1004 |
| Cl11 | y | 1.0623 | 17.4449 | 1.5882 | -5.2016 | 3.3180 | 3.4467 |
| Cl11 | z | -15.8844 | -0.8584 | -25.9999 | 0.3871 | 0.1100 | 0.5631 |
| Cl12 | x | -10.3816 | -1.0283 | 3.0823 | 3.0665 | 5.5314 | 9.3297 |
| Cl12 | y | 9.3729 | -0.0579 | 1.4937 | 1.1922 | 0.3317 | 0.7476 |
| Cl12 | z | 11.0022 | 0.1219 | 10.2387 | 1.8608 | -0.9629 | 1.7484 |
| Pd1 | x | 4.6011 | 9.1613 | 1.5687 | 2.4124 | 3.1440 | 4.3486 |
| Pd1 | y | 11.1576 | 4.0437 | 14.8196 | 2.1843 | -2.2065 | 1.0114 |
| Pd1 | z | -3.0982 | -2.3452 | -23.5807 | 5.3417 | 0.0800 | 0.0225 |
| Pd2 | x | -4.6011 | -9.1613 | -1.5687 | -2.4124 | -3.1440 | -4.3486 |
| Pd2 | y | -11.1576 | -4.0437 | -14.8196 | -2.1843 | 2.2065 | -1.0114 |
| Pd2 | z | 3.0982 | 2.3452 | 23.5807 | -5.3417 | -0.0800 | -0.0225 |
| Pd3 | x | 0.0000 | 0.0000 | 0.0000 | 0.0000 | 0.0000 | 0.0000 |
| Pd3 | y | 0.0000 | 0.0000 | 0.0000 | 0.0000 | 0.0000 | 0.0000 |
| Pd3 | z | 0.0000 | 0.0000 | 0.0000 | 0.0000 | 0.0000 | 0.0000 |
| Pd4 | x | 0.0000 | 0.0000 | 0.0000 | 0.0000 | 0.0000 | 0.0000 |
| Pd4 | y | 0.0000 | 0.0000 | 0.0000 | 0.0000 | 0.0000 | 0.0000 |
| Pd4 | z | 0.0000 | 0.0000 | 0.0000 | 0.0000 | 0.0000 | 0.0000 |

Summing over the atoms with a mode's eigenvector, over the roots of the masses, gives its Raman tensor, in Å²/√amu. A degenerate mode has one for each partner.

| cm⁻¹ | Symmetry | xx | yy | zz | yz | xz | xy |
| --- | --- | --- | --- | --- | --- | --- | --- |
| 35.9 | Ag | 0.955 | -0.564 | -0.617 | 0.987 | 0.088 | -0.389 |
| 37.6 | Ag | -0.341 | -0.984 | 0.886 | -0.108 | -0.081 | 0.272 |
| 46.9 | Ag | 0.479 | -0.109 | 0.210 | -1.199 | -0.405 | 0.375 |
| 61.5 | Ag | 0.545 | -0.384 | 1.616 | -0.060 | 0.271 | 0.968 |
| 72.2 | Ag | -0.054 | 1.058 | 0.871 | 0.408 | -0.328 | -0.042 |
| 87.4 | Ag | 0.922 | -0.652 | -2.262 | -0.172 | 0.097 | 1.180 |
| 98.1 | Ag | -0.946 | 1.226 | -1.886 | -0.001 | -1.023 | -0.234 |
| 118.1 | Ag | 0.320 | -0.761 | -1.428 | 0.074 | -1.152 | 0.471 |
| 127.7 | Ag | -1.913 | -1.300 | -2.439 | 0.403 | 0.164 | 0.373 |
| 138.4 | Ag | 2.024 | -0.352 | -0.343 | -0.345 | -1.016 | -0.645 |
| 147.2 | Ag | 0.201 | 0.954 | 0.541 | -0.873 | -1.326 | 1.393 |
| 163.2 | Ag | 0.574 | 1.627 | -3.788 | 1.393 | 2.024 | -0.496 |
| 167.5 | Ag | -0.312 | -1.528 | 0.898 | 1.039 | -0.540 | -0.281 |
| 223.0 | Ag | -2.705 | -3.612 | -6.760 | 1.797 | 3.095 | -1.311 |
| 235.9 | Ag | 1.380 | -1.701 | -1.465 | -0.065 | 0.377 | 0.010 |
| 270.4 | Ag | 0.321 | 3.308 | 3.069 | -0.378 | 1.210 | 0.534 |
| 272.9 | Ag | 5.599 | 1.744 | 1.972 | -0.624 | -1.119 | -1.526 |
| 284.2 | Ag | 4.498 | 0.436 | 3.956 | 0.387 | -0.591 | -0.043 |
| 301.9 | Ag | 0.365 | -2.216 | 3.501 | 0.839 | -0.234 | 0.180 |
| 309.5 | Ag | -2.861 | 0.886 | -0.967 | 0.100 | 0.201 | 1.662 |
| 328.7 | Ag | 1.279 | -0.671 | -0.857 | 0.680 | 1.353 | 1.471 |
| 363.7 | Ag | 5.359 | 5.557 | 4.794 | 0.818 | -0.016 | 1.427 |
| 451.2 | Ag | 2.674 | 2.261 | 18.587 | -5.767 | -4.483 | 1.537 |
| 475.2 | Ag | -7.012 | -2.259 | -1.637 | 0.443 | 0.242 | 1.263 |

## The lines of a powder

A powder sees only a tensor's mean a and its anisotropy γ, summed in squares over any partners. The activity, here for each primitive cell, is 45a² + 7γ², and the depolarisation ratio is 3γ²/(45a² + 4γ²), which is 0.75 unless the mode keeps the whole symmetry. For the strongest line, at 451 cm⁻¹ (Ag), a² = 61.4765 and γ² = 427.1198 Å⁴/amu, so 45a² + 7γ² = 5756.28. A line's area is the activity times (ν₀ − ν)⁴ (n + 1)/ν, where ν₀ is the laser's 18,797 cm⁻¹ and n is the mode's occupation, here 0.130 at 300 K. As the share of the light that is sent straight back, this line's is 2142 × 10⁻⁹ per cm and steradian.

| cm⁻¹ | Symmetry | a² | γ² | Activity (Å⁴/amu) | Depolarisation | Area (strongest = 100) | Kinetic energy and motion |
| --- | --- | --- | --- | --- | --- | --- | --- |
| 35.9 | Ag | 0.0057 | 5.79 | 40.8 | 0.74 | 54.6 | Cl 76% |
| 37.6 | Ag | 0.0214 | 2.98 | 21.8 | 0.69 | 26.7 | Cl 71%, Pd 21% |
| 46.9 | Ag | 0.0374 | 5.49 | 40.1 | 0.70 | 32.1 | Cl 74%, Pd 19% |
| 61.5 | Ag | 0.351 | 6.04 | 58.1 | 0.45 | 27.9 | Cl 73%, Pd 26% |
| 72.2 | Ag | 0.391 | 1.89 | 30.8 | 0.23 | 11.0 | Cl 66%, S 20% |
| 87.4 | Ag | 0.441 | 11.9 | 103 | 0.53 | 25.9 | Cl 81% |
| 98.1 | Ag | 0.287 | 10.9 | 89.6 | 0.58 | 18.2 | Cl 57%, Pd 42% |
| 118.1 | Ag | 0.388 | 7.00 | 66.4 | 0.46 | 9.7 | Cl 100% |
| 127.7 | Ag | 3.55 | 1.96 | 174 | 0.04 | 22.1 | Cl 80%, Pd 15% |
| 138.4 | Ag | 0.196 | 10.3 | 81.1 | 0.62 | 9.0 | Cl 99% |
| 147.2 | Ag | 0.319 | 13.8 | 111 | 0.60 | 11.0 | Cl 76%, Pd 19% |
| 163.2 | Ag | 0.280 | 43.6 | 318 | 0.70 | 26.5 | Cl 81%, Pd 16% |
| 167.5 | Ag | 0.0986 | 8.77 | 65.8 | 0.67 | 5.2 | Cl 72%, Pd 19% |
| 223.0 | Ag | 19.0 | 57.2 | 1255 | 0.16 | 62.5 | Cl 76%, S 22% |
| 235.9 | Ag | 0.354 | 9.26 | 80.8 | 0.52 | 3.7 | Cl 96% |
| 270.4 | Ag | 4.98 | 13.9 | 322 | 0.15 | 11.8 | Cl 84% |
| 272.9 | Ag | 9.64 | 25.9 | 615 | 0.14 | 22.3 | Cl 96% |
| 284.2 | Ag | 8.78 | 16.1 | 508 | 0.11 | 17.3 | Cl 95% |
| 301.9 | Ag | 0.303 | 27.0 | 202 | 0.67 | 6.3 | Cl 92% |
| 309.5 | Ag | 0.962 | 19.0 | 176 | 0.48 | 5.3 | Cl 97% |
| 328.7 | Ag | 0.0069 | 17.6 | 123 | 0.75 | 3.4 | Cl 52%, S 25%, Pd 23% |
| 363.7 | Ag | 27.4 | 8.58 | 1294 | 0.02 | 30.5 | S 52%, Pd 26%, Cl 23% |
| 451.2 | Ag | 61.5 | 427 | 5756 | 0.29 | 100.0 | S 57%, Cl 43%; stretches S–Cl |
| 475.2 | Ag | 13.2 | 31.5 | 815 | 0.13 | 13.2 | S 57%, Cl 43%; stretches S–Cl |

The Raman tensors are static ones, which hold for a laser well below the crystal's electronic transitions. On its k-mesh, r²SCAN+rVV10 gives a gap of 1.34 eV and a smallest direct gap of 1.39 eV. The r²SCAN run for the field gives a gap of 1.35 eV on its own mesh. HSE06 gives 2.54 eV, on the mesh of its run in a field. The laser's 2.33 eV lies within the range of these gaps, so the light may be absorbed, and the scattering may be resonant or nearly so.

These gaps are only a guide to where absorption starts, since semilocal functionals tend to make gaps too small, a k-mesh can miss the band edges, and excitons are left out. The modes' frequencies and symmetries don't depend on the laser, but the strengths are those of scattering far from resonance, and a spectrum measured with this laser may have different ones.

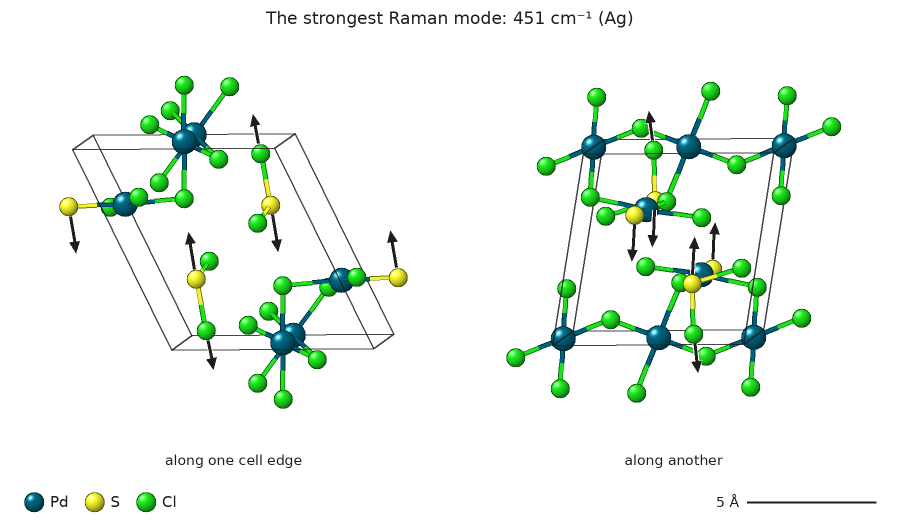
The strongest Raman mode of polymorph S2 of Pd2SCl6, at 451 cm⁻¹ (Ag). Its kinetic energy and motion: S 57%, Cl 43%; stretches S–Cl. The arrows give the atoms' displacements, much enlarged and seen along two edges of the cell. Those under 15% of the largest are left out.

With each line a Lorentzian of 6 cm⁻¹, an assumed width, the spectrum's peaks are as follows, in % of the tallest.

| cm⁻¹ | Height |
| --- | --- |
| 36 | 78.5 |
| 47 | 39.9 |
| 62 | 31.7 |
| 72 | 15.4 |
| 88 | 28.7 |
| 98 | 21.3 |
| 118 | 13.1 |
| 128 | 24.6 |
| 138 | 12.8 |
| 147 | 14.0 |
| 163 | 29.2 |
| 223 | 62.9 |
| 235 | 7.5 |
| 272 | 31.3 |
| 284 | 19.8 |
| 302 | 8.1 |
| 309 | 6.9 |
| 329 | 4.1 |
| 364 | 30.7 |
| 451 | 100.0 |
| 475 | 14.7 |

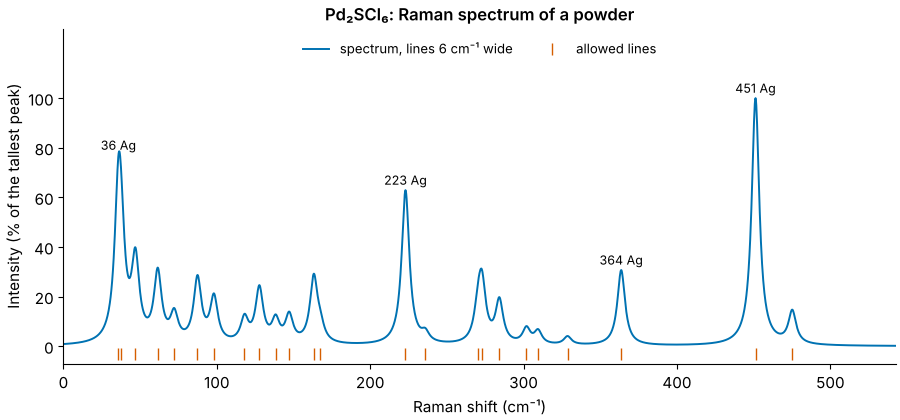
The Stokes Raman spectrum of a powder of polymorph S2 of Pd2SCl6, for a laser at 532 nm and 300 K, with resonance left out, with an assumed width of 6 cm⁻¹. The ticks mark every real line that symmetry allows.

## Error bars

The program's estimate of 0.799 Å² is 1% of the largest slope, 63.9 Å². An area goes as a slope's square, so the strongest lines' areas are within about 3%, and weak lines' less well.

The error bars are numerical, and rounded up. They leave out the functional's own error, which is usually the larger, and all effects of temperature.

```
Our DFT code, r²SCAN, the Raman tensors by third-order perturbation theory: 18 atoms (P-1 at rest), 3×4×3 k-points, 500 eV, 12 s on one NVIDIA H100 GPU
```

## Limits

The polarisability is the static one. Widths are assumed, and overtones and longitudinal lines are left out.
